# Bound pairs of defects: Sc3Si2As3F32, polymorph S1

The nominal charges in Sc3Si2As3F32 are Sc +3, Si +4, As +5 and F -1.

Defects of opposite charge attract, and two antisites that undo each other can sit side by side. So the cheapest neutral exchanges or pairs of vacancies were put in one cell and relaxed, the first on its chosen site and the second on the nearest site of its kind. A vacancy near its own interstitial wasn't tried. Such a pair may heal, but where it doesn't it can be much cheaper than the two apart. Such a cell is neutral, but its dipole still meets its images. That is taken away as for two point charges, of the size that the two have when apart, in the static permittivity, and half of it joins the error bar, taken at their nominal charges if those are larger.

The supercell of 120 atoms, the settings of VASP's r²SCAN+rVV10, the formation energy and the crystal's chemical potentials are those of the native point defects. There the perfect cell's energy was −925.5466 eV, and HSE06's band edges gave E_v = −4.842 eV and a gap of 7.73 eV.

## The As-on-Si antisite with the Si-on-As antisite

The two sites are 4.23 Å apart in the perfect crystal. VASP printed this energy after each step of the relaxation, in eV, and then these last iterations.

```
   1 F= -.92191119E+03 E0= -.92191119E+03  d E =-.674993E-36
   1 F= -.92150766E+03 E0= -.92150766E+03  d E =-.921508E+03
   2 F= -.92297599E+03 E0= -.92297599E+03  d E =-.922976E+03
   3 F= -.92361607E+03 E0= -.92361607E+03  d E =-.923616E+03
   4 F= -.92391684E+03 E0= -.92391684E+03  d E =-.923917E+03
   5 F= -.92325264E+03 E0= -.92325264E+03  d E =-.923253E+03
   6 F= -.92420221E+03 E0= -.92420221E+03  d E =-.924202E+03
   7 F= -.92434976E+03 E0= -.92434976E+03  d E =-.924350E+03
   8 F= -.92444804E+03 E0= -.92444804E+03  d E =-.924448E+03
   9 F= -.92451608E+03 E0= -.92451608E+03  d E =-.924516E+03
  10 F= -.92452744E+03 E0= -.92452744E+03  d E =-.924527E+03
  11 F= -.92455553E+03 E0= -.92455553E+03  d E =-.924556E+03
  12 F= -.92455865E+03 E0= -.92455865E+03  d E =-.924559E+03
  13 F= -.92457008E+03 E0= -.92457008E+03  d E =-.924570E+03
  14 F= -.92457121E+03 E0= -.92457121E+03  d E =-.924571E+03
  15 F= -.92457812E+03 E0= -.92457812E+03  d E =-.924578E+03
  16 F= -.92458046E+03 E0= -.92458046E+03  d E =-.924580E+03
  17 F= -.92458475E+03 E0= -.92458475E+03  d E =-.924585E+03
  18 F= -.92458581E+03 E0= -.92458581E+03  d E =-.924586E+03
   1 F= -.92458736E+03 E0= -.92458736E+03  d E =-.717775E-32

       N       E                     dE             d eps       ncg     rms          rms(c)
...
DAV:   4    -0.924591152677E+03    0.27785E-02   -0.16142E-01  1072   0.975E-01    0.439E-01
DAV:   5    -0.924589037441E+03    0.21152E-02   -0.20225E-02  1168   0.419E-01    0.213E-01
DAV:   6    -0.924588036567E+03    0.10009E-02   -0.11301E-02  1064   0.262E-01    0.134E-01
DAV:   7    -0.924587737227E+03    0.29934E-03   -0.13110E-03   784   0.171E-01    0.119E-01
DAV:   8    -0.924587319087E+03    0.41814E-03   -0.71966E-03  1048   0.380E-01    0.101E-01
DAV:   9    -0.924587360732E+03   -0.41644E-04   -0.23572E-03   960   0.131E-01
   1 F= -.92458736E+03 E0= -.92458736E+03  d E =-.717775E-32

  free  energy   TOTEN  =      -924.58736073 eV
  energy  without entropy=     -924.58736073  energy(sigma->0) =     -924.58736073
```

With the other k-point the same atoms gave this.

```
   1 F= -.92465579E+03 E0= -.92465579E+03  d E =-.274801E-51
```

Among the native defects, the two relaxed states gave these values.

| State | E_defect − E_perfect (eV) | Far atoms' constant (V) | E_corr (eV) | E_f against the pure elements, at E_F = 0 (eV) |
|---|---|---|---|---|
| As-on-Si antisite at +1 | 1.048 | −0.059 | 0.417 | 2.52 |
| Si-on-As antisite at −1 | 0.178 | −0.056 | 0.302 | −0.57 |

The pair's cell lies −924.5874 − (−925.5466) = 0.959 eV from the perfect one, and its largest force ended at 0.047 eV/Å. The relaxation and the second sampling of k took 38 min of wall time on 16 CPU cores. Far apart the two are cheapest at charges +1 and −1, where they cost (1.048) + (0.417) + (0.178) + (0.302) = 1.946 eV, counting each one's difference and its correction. Two such point charges attract by 0.792 eV among their images and by 0.735 eV alone, so +0.057 eV is added to the pair's cell. Their binding energy is 1.946 − (1.016) = 0.93 ± 0.14 eV, where a positive value means that they attract. The error bar covers the k-points, the corrections and the three relaxations, and leaves out strain between images and the functional. An exchange adds and removes nothing, so the pair costs 1.02 eV under any conditions.

## The As-on-Sc antisite with the Sc-on-As antisite

The two sites are 3.30 Å apart in the perfect crystal. VASP printed this energy after each step of the relaxation, in eV, and then these last iterations.

```
   1 F= -.91177937E+03 E0= -.91177012E+03  d E =-.185078E-01
   1 F= -.91832216E+03 E0= -.91831478E+03  d E =-.918322E+03
   2 F= -.91962899E+03 E0= -.91962620E+03  d E =-.919629E+03
   3 F= -.91984692E+03 E0= -.91984692E+03  d E =-.919847E+03
   4 F= -.91970984E+03 E0= -.91970984E+03  d E =-.919710E+03
   5 F= -.92098451E+03 E0= -.92098451E+03  d E =-.920985E+03
   6 F= -.92062822E+03 E0= -.92062822E+03  d E =-.920628E+03
   7 F= -.92140078E+03 E0= -.92140078E+03  d E =-.921401E+03
   8 F= -.92165252E+03 E0= -.92165252E+03  d E =-.921653E+03
   9 F= -.92163658E+03 E0= -.92163658E+03  d E =-.921637E+03
  10 F= -.92175141E+03 E0= -.92175141E+03  d E =-.921751E+03
  11 F= -.92159972E+03 E0= -.92159972E+03  d E =-.921600E+03
  12 F= -.92184801E+03 E0= -.92184801E+03  d E =-.921848E+03
  13 F= -.92195443E+03 E0= -.92195443E+03  d E =-.921954E+03
  14 F= -.92199579E+03 E0= -.92199579E+03  d E =-.921996E+03
  15 F= -.92228719E+03 E0= -.92228719E+03  d E =-.922287E+03
  16 F= -.92239964E+03 E0= -.92239964E+03  d E =-.922400E+03
  17 F= -.92266866E+03 E0= -.92266866E+03  d E =-.922669E+03
  18 F= -.92255853E+03 E0= -.92255853E+03  d E =-.922559E+03
  19 F= -.92276033E+03 E0= -.92276033E+03  d E =-.922760E+03
  20 F= -.92285553E+03 E0= -.92285553E+03  d E =-.922856E+03
  21 F= -.92285531E+03 E0= -.92285531E+03  d E =-.922855E+03
  22 F= -.92293921E+03 E0= -.92293921E+03  d E =-.922939E+03
  23 F= -.92293375E+03 E0= -.92293375E+03  d E =-.922934E+03
  24 F= -.92298119E+03 E0= -.92298119E+03  d E =-.922981E+03
  25 F= -.92298348E+03 E0= -.92298348E+03  d E =-.922983E+03
  26 F= -.92301755E+03 E0= -.92301755E+03  d E =-.923018E+03
  27 F= -.92300791E+03 E0= -.92300791E+03  d E =-.923008E+03
  28 F= -.92303906E+03 E0= -.92303906E+03  d E =-.923039E+03
  29 F= -.92303026E+03 E0= -.92303026E+03  d E =-.923030E+03
  30 F= -.92306160E+03 E0= -.92306160E+03  d E =-.923062E+03
  31 F= -.92305920E+03 E0= -.92305920E+03  d E =-.923059E+03
  32 F= -.92307929E+03 E0= -.92307929E+03  d E =-.923079E+03
  33 F= -.92287386E+03 E0= -.92287386E+03  d E =-.922874E+03
  34 F= -.92309065E+03 E0= -.92309065E+03  d E =-.923091E+03
  35 F= -.92306665E+03 E0= -.92306665E+03  d E =-.923067E+03
  36 F= -.92310529E+03 E0= -.92310529E+03  d E =-.923105E+03
  37 F= -.92310949E+03 E0= -.92310949E+03  d E =-.923109E+03
  38 F= -.92312150E+03 E0= -.92312150E+03  d E =-.923121E+03
  39 F= -.92303166E+03 E0= -.92303166E+03  d E =-.923032E+03
  40 F= -.92312658E+03 E0= -.92312658E+03  d E =-.923127E+03
  41 F= -.92312947E+03 E0= -.92312947E+03  d E =-.923129E+03
  42 F= -.92293926E+03 E0= -.92293926E+03  d E =-.922939E+03
  43 F= -.92313513E+03 E0= -.92313513E+03  d E =-.923135E+03
  44 F= -.92311930E+03 E0= -.92311930E+03  d E =-.923119E+03
  45 F= -.92313665E+03 E0= -.92313665E+03  d E =-.923137E+03
  46 F= -.92313092E+03 E0= -.92313092E+03  d E =-.923131E+03
  47 F= -.92315457E+03 E0= -.92315457E+03  d E =-.923155E+03
  48 F= -.92314931E+03 E0= -.92314931E+03  d E =-.923149E+03
  49 F= -.92316082E+03 E0= -.92316082E+03  d E =-.923161E+03
  50 F= -.92302846E+03 E0= -.92302846E+03  d E =-.923028E+03
  51 F= -.92315311E+03 E0= -.92315311E+03  d E =-.923153E+03
  52 F= -.92315002E+03 E0= -.92315002E+03  d E =-.923150E+03
  53 F= -.92315039E+03 E0= -.92315039E+03  d E =-.923150E+03
  54 F= -.92315400E+03 E0= -.92315400E+03  d E =-.923154E+03
  55 F= -.92311816E+03 E0= -.92311816E+03  d E =-.923118E+03
  56 F= -.92316257E+03 E0= -.92316257E+03  d E =-.923163E+03
   1 F= -.92316324E+03 E0= -.92316324E+03  d E =-.343082E-12

       N       E                     dE             d eps       ncg     rms          rms(c)
DAV:   1    -0.923163236870E+03   -0.92316E+03   -0.20922E-05   480   0.119E-02    0.666E-03
DAV:   2    -0.923163237470E+03   -0.60000E-06   -0.58845E-06   456   0.105E-02    0.332E-03
DAV:   3    -0.923163237759E+03   -0.28890E-06   -0.28374E-06   432   0.490E-03
   1 F= -.92316324E+03 E0= -.92316324E+03  d E =-.343082E-12

  free  energy   TOTEN  =      -923.16323776 eV
  energy  without entropy=     -923.16323776  energy(sigma->0) =     -923.16323776
```

With the other k-point the same atoms gave this.

```
   1 F= -.92323269E+03 E0= -.92323269E+03  d E =-.398754E-22
```

Among the native defects, the two relaxed states gave these values.

| State | E_defect − E_perfect (eV) | Far atoms' constant (V) | E_corr (eV) | E_f against the pure elements, at E_F = 0 (eV) |
|---|---|---|---|---|
| As-on-Sc antisite at +2 | 7.572 | 0.101 | 1.229 | 2.63 |
| Sc-on-As antisite at −2 | −4.149 | −0.172 | 1.087 | 3.11 |

The pair's cell lies −923.1632 − (−925.5466) = 2.383 eV from the perfect one, and its largest force ended at 0.113 eV/Å. The relaxation and the second sampling of k took 152 min of wall time on 16 CPU cores. Far apart the two are cheapest at charges +2 and −2, where they cost (7.572) + (1.229) + (−4.149) + (1.087) = 5.740 eV, counting each one's difference and its correction. Two such point charges attract by 3.885 eV among their images and by 3.736 eV alone, so +0.149 eV is added to the pair's cell. Their binding energy is 5.740 − (2.532) = 3.21 ± 0.51 eV, where a positive value means that they attract. The error bar covers the k-points, the corrections and the three relaxations, and leaves out strain between images and the functional. An exchange adds and removes nothing, so the pair costs 2.53 eV under any conditions.

At the undoped crystal's Fermi level at 600 K a lone defect can take another charge. In their lowest charges there, the two cost 4.47 eV when F-rich and 4.25 eV when F-poor, so against those the neutral pair is bound by 1.93 and 1.71 eV. A charged pair wasn't tried, and could bind more.

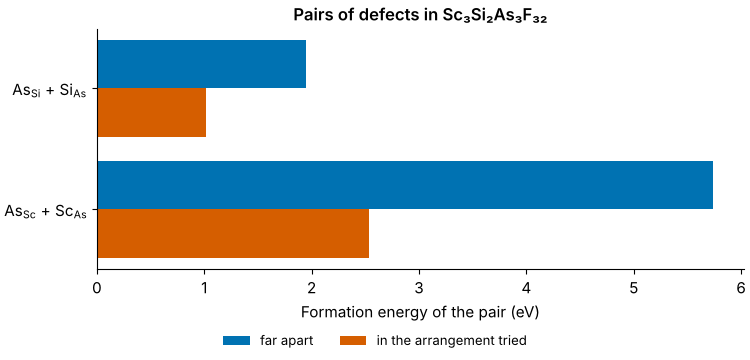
Each neutral pair's formation energy with its two defects far apart, and with the second on the nearest site of its kind to the first one's chosen site, which needn't be the closest pair in the crystal. The difference is their binding energy. A subscript is the site.

One arrangement of each pair was tried: the first defect on its chosen site, and the second on the nearest to that, which needn't be its own best. Another may bind more strongly.
